# The orderings of Li20Zr2Ti on framework F3

Li20Zr2Ti is treated as an alloy, with no charges. This lists ways in which its elements can be arranged on one framework, each relaxed, atoms and cell together. These energies come from a learned interatomic potential, not from DFT, and are for static structures at zero pressure.

Framework F3 was taken from state S4. In its cell of 46 atoms, Ti and Zr share sites, which gives 15 arrangements. With the shared sites taken as alike it has space group P1, and 1 symmetry operations map the cell on itself. Symmetry leaves 15 distinct ones, and all were relaxed.

The mean cell, in Å and degrees: a 3.040, b 5.871, c 54.395, α 89.5, β 89.9, γ 75.0
Its other atoms, in fractional coordinates:
Li 0.458 0.541 0.181
Li 0.892 0.653 0.303
Li 0.145 0.025 0.741
Li 0.615 0.188 0.310
Li 0.902 0.599 0.920
Li 0.419 0.497 0.747
Li 0.766 0.830 0.440
Li 0.626 0.132 0.914
Li 0.148 0.058 0.482
Li 0.521 0.382 0.963
Li 0.942 0.460 0.656
Li 0.065 0.324 0.137
Li 0.276 0.889 0.051
Li 0.534 0.249 0.699
Li 0.007 0.356 0.870
Li 0.042 0.272 0.790
Li 0.507 0.438 0.260
Li 0.655 0.082 0.389
Li 0.147 0.143 0.004
Li 0.669 0.110 0.094
Li 0.723 0.007 0.174
Li 0.234 0.972 0.267
Li 0.377 0.619 0.396
Li 0.274 0.868 0.346
Li 0.116 0.223 0.217
Li 0.764 0.805 0.784
Li 0.037 0.299 0.432
Li 0.282 0.825 0.877
Li 0.423 0.513 0.476
Li 0.247 0.901 0.957
Li 0.177 0.954 0.660
Li 0.327 0.794 0.131
Li 0.532 0.371 0.045
Li 0.796 0.722 0.704
Li 0.664 0.048 0.834
Li 0.386 0.581 0.827
Li 0.849 0.757 0.224
Li 0.995 0.402 0.353
Li 0.877 0.672 0.004
Li 0.932 0.578 0.088
The shared sites:
1 0.195 0.960 0.565
2 0.804 0.744 0.521
3 0.585 0.176 0.610
4 0.932 0.486 0.571
5 0.539 0.273 0.527
6 0.323 0.705 0.613

Each line gives the elements on the shared sites in that order, the space group before relaxing if it isn't P1, the number of arrangements that symmetry makes the same as this one, the relaxed volume in Å³/atom, and the energy in meV per atom above the lowest state of Li20Zr2Ti that the search found. 

Zr Zr Zr Ti Ti Zr, ×1, 20.36, +8.1
Zr Ti Zr Ti Zr Zr, ×1, 20.42, +7.8
Zr Ti Zr Zr Ti Zr, ×1, 20.40, +12.6
Zr Ti Zr Zr Zr Ti, ×1, 20.42, +10.8
Ti Zr Ti Zr Zr Zr, ×1, 20.38, +10.6
Zr Zr Zr Ti Zr Ti, ×1, 20.39, +7.0
Zr Zr Zr Zr Ti Ti, ×1, 20.37, +10.5
Zr Ti Ti Zr Zr Zr, ×1, 20.41, +14.4
Zr Zr Ti Ti Zr Zr, ×1, 20.38, +10.1
Ti Zr Zr Zr Zr Ti, ×1, 20.41, +6.4
Zr Zr Ti Zr Ti Zr, ×1, 20.36, +13.6
Ti Zr Zr Zr Ti Zr, ×1, 20.36, +8.7
Ti Zr Zr Ti Zr Zr, ×1, 20.37, +4.2
Zr Zr Ti Zr Zr Ti, ×1, 20.38, +12.6
Ti Ti Zr Zr Zr Zr, ×1, 20.44, +9.6

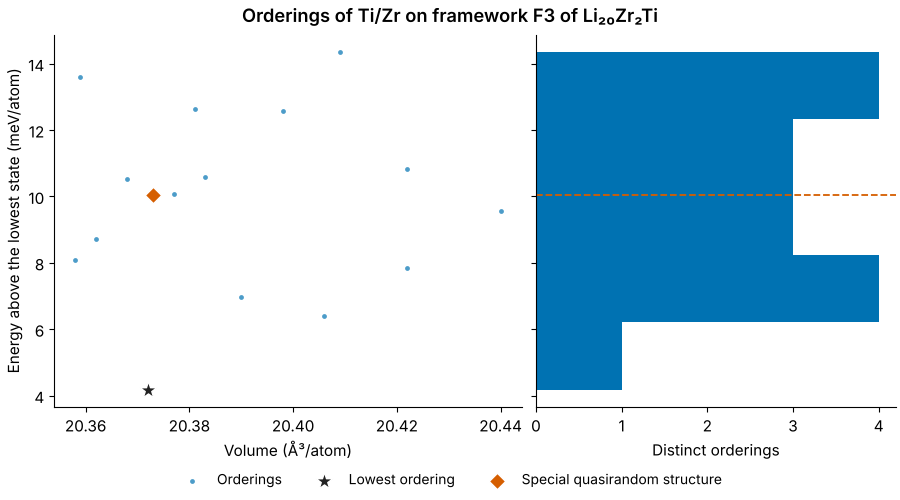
The 15 distinct orderings of Ti/Zr in the 46-atom cell of framework F3 lie from +4.2 to +14.4 meV/atom once relaxed. The special quasirandom structure lies at +10.0. The mean over all arrangements is +9.8.
